# Growing a film: the amorphous limit and substrates: Fe5Ni4O2F14, polymorph F1

The nominal charges in Fe5Ni4O2F14 are Fe +2, Ni +2, O -2 and F -1.

Five copies of S1, of 100 atoms each, were melted in the learned potential at 2500 K, which is superheated and no melting point, and held there for 8 ps. Each liquid was relaxed as it stood, and also cooled from 1875 to 500 K at 43 K/ps and then relaxed.

To melt it, the crystal was expanded and heated in steps. The slowest element's mean square displacement in each step, as the median of the five, and then in each held liquid over its second half:
```
1200 K  0.28 Å²
1600 K  0.72 Å²
2000 K  6.47 Å²
2500 K  9.40 Å²
in the liquids: 12.2 12.3 15.7 17.2 15.9 Å²
```

Energies in meV/atom at 0 K. Strongest Bragg peak (S1 has 1.00; above 0.5 not counted as a glass). Share of the nominal anions bonded to another one.
```
melt  quench   E - E(S1)  V/V(S1)  Bragg peak  paired anions
   1  at once     +136.0     1.09        0.16           0.00
   2  at once     +173.5     1.08        0.17           0.00
   3  at once     +152.8     1.05        0.22           0.00
   4  at once     +153.6     1.07        0.16           0.00
   5  at once     +142.1     1.09        0.23           0.00
   1  cooled      +105.6     1.06        0.27           0.00
   2  cooled      +114.3     1.07        0.28           0.00
   3  cooled      +102.9     1.06        0.25           0.00
   4  cooled       +93.0     1.05        0.20           0.00
   5  cooled      +104.0     1.03        0.22           0.00
at once: 5 glasses, lowest +136.0, mean +151.6, standard deviation 14.3
cooled: 5 glasses, lowest +93.0, mean +104.0, standard deviation 7.6
```

The samples are small and were cooled in picoseconds, so a real amorphous film would lie lower, and the limit is an upper bound. The standard deviation is between melts, and leaves out the error of the potential. Only lattices were compared, with nothing calculated of the interface or of reactions at it. Matches in large cells often arise by chance.

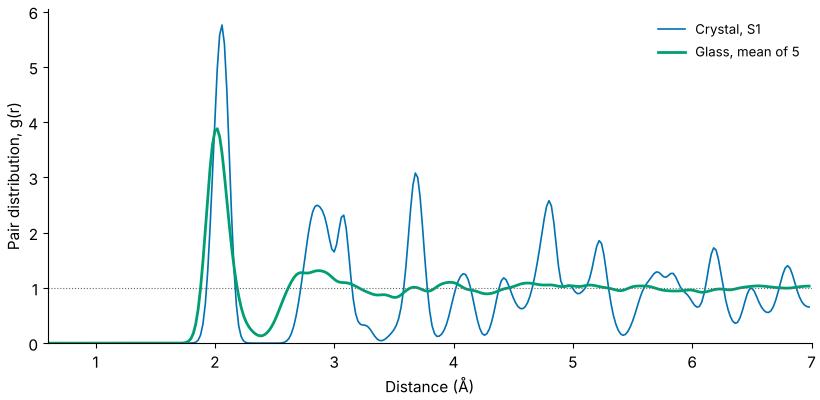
The pair distribution of all atoms in S1 and in the cooled glasses, broadened by 0.05 Å.

Each close polymorph's matches follow. Planes are indexed in the conventional cell on the first line, and a positive strain stretches the film.

```
F1: P1, a b c 5.854 5.854 18.373, angles 91.1 94.1 115.4, from DFT, at this ordering's positions with shared sites taken as one
substrate  face        film plane  cells, film:substrate  area (Å²)  film's strains (%)
MgO        (1 1 1)     (0 1 0)                      1:14      106.3  +1.19 -2.11
substrates that match: 1 of 29
```

```
F2: P-1, a b c 5.763 5.853 9.185, angles 87.8 79.3 70.2, from DFT, at this ordering's positions with shared sites taken as one
substrate  face        film plane  cells, film:substrate  area (Å²)  film's strains (%)
GaP        (1 1 0)     (0 0 1)                       2:3       62.8  +0.30 -1.44
Si         (1 1 0)     (0 0 1)                       2:3       62.6  +0.21 -1.52
SrTiO3     (1 1 0)     (0 0 1)                       2:3       64.4  +1.63 -0.13
CaF2       (1 1 0)     (0 0 1)                       2:3       62.1  -0.19 -1.91
MgO        (0 0 1)     (1 1 0)                       1:7       61.3  +2.01 -1.21
Al2O3      (1 1 -2 0)  (1 0 0)                       2:3      106.6  +1.44 -2.17
substrates that match: 7 of 29, the first 6 shown
```

Those substrates' conventional cells, in Å, as relaxed in r²SCAN+rVV10:
```
MgO      Fm-3m     4.187 4.187 4.187
GaP      F-43m     5.439 5.439 5.439
Si       Fd-3m     5.434 5.434 5.434
SrTiO3   Pm-3m     3.897 3.897 3.897
CaF2     Fm-3m     5.413 5.413 5.413
Al2O3    R-3c      4.750 4.750 12.962
```
